# Inelastic neutron scattering: Cs5K5Rb6Tl5Au6Cl18F9, polymorph F1

The nominal charges in Cs5K5Rb6Tl5Au6Cl18F9 are Cs +1, K +1, Rb +1, Tl +1, Au +1, Cl -1 and F -1.

The phonons here are calculated in the learned interatomic potential that was used for the structure search.

A neutron that creates a phonon loses that phonon's energy, so the scattering at each momentum transfer Q maps the spectrum. For one mode of angular frequency ω and eigenvector e, the strength is |Σ b·exp(−Q·U·Q/2)·(Q·e)/√m|²·(n + 1)·ħ/(2ω). Σ runs over the primitive cell's N atoms, b is the natural element's coherent scattering length in pymatgen's table, U the atom's mean square displacement, m its mass and n the mode's occupation. The dynamical matrix is taken at Q with the atoms' positions in its phases, so e already holds the phase factor through which the atoms interfere. S(Q, E) is the sum of the strengths in an energy bin, averaged over the directions of Q, and divided by N and by the bin's width. Modes under 0.1 THz are left out.

Polymorph F1 is an ensemble of orderings. This covers ordering F1-176 (P1, 54 atoms) and ordering F1-1 (P1, 54 atoms), which stand for 93% and 7% of its weight at 300 K, each for itself and for any uncalculated orderings that are assigned to it.

## Ordering F1-176

The phonons are the learned potential's, from a supercell of 1620 atoms. In each of 40 shells of Q, 0.25 1/Å thick, 100 vectors were drawn at random. The table gives S(Q, E) in thousandths of fm² per meV and atom, averaged over ranges of Q in 1/Å. Empty rows are skipped. Below the optical modes the scattering comes from few of the vectors, and is the least sure. Warming fills the low modes, but its thermal factor also weakens every one-phonon line, so the warm spectrum can lie under the cold one at high energies.

| Energy (meV) | 20 K, Q 0 to 2 | 20 K, Q 2 to 4 | 20 K, Q 4 to 6 | 20 K, Q 6 to 8 | 20 K, Q 8 to 10 | 300 K, Q 2 to 10 |
| --- | --- | --- | --- | --- | --- | --- |
| 0.0 to 1.2 | 8.9 | 81.2 | 124.4 | 299.0 | 458.5 | 524.1 |
| 1.2 to 2.4 | 35.0 | 365.0 | 828.5 | 1387.5 | 1898.0 | 1654.4 |
| 2.4 to 3.5 | 27.4 | 284.6 | 646.4 | 1137.4 | 1613.5 | 1181.9 |
| 3.5 to 4.7 | 21.0 | 199.1 | 460.7 | 775.9 | 1136.6 | 741.9 |
| 4.7 to 5.9 | 15.9 | 139.2 | 334.7 | 569.0 | 810.7 | 464.5 |
| 5.9 to 7.1 | 13.6 | 113.0 | 277.2 | 462.8 | 650.7 | 324.1 |
| 7.1 to 8.2 | 10.0 | 85.9 | 211.9 | 363.3 | 509.5 | 221.3 |
| 8.2 to 9.4 | 11.5 | 86.1 | 219.1 | 366.8 | 492.9 | 186.7 |
| 9.4 to 10.6 | 10.6 | 81.3 | 192.3 | 329.1 | 426.7 | 151.9 |
| 10.6 to 11.8 | 14.5 | 100.0 | 244.5 | 405.7 | 538.2 | 163.4 |
| 11.8 to 12.9 | 11.5 | 78.0 | 196.6 | 322.0 | 435.8 | 134.4 |
| 12.9 to 14.1 | 9.9 | 68.8 | 170.4 | 282.2 | 386.4 | 111.7 |
| 14.1 to 15.3 | 11.6 | 81.3 | 193.8 | 317.2 | 436.3 | 113.2 |
| 15.3 to 16.5 | 12.3 | 83.2 | 196.1 | 322.3 | 436.1 | 114.8 |
| 16.5 to 17.6 | 13.1 | 84.1 | 210.6 | 353.6 | 479.5 | 118.5 |
| 17.6 to 18.8 | 10.4 | 66.0 | 160.9 | 270.1 | 372.5 | 92.1 |
| 18.8 to 20.0 | 8.1 | 49.0 | 121.5 | 200.0 | 274.5 | 68.2 |
| 20.0 to 21.2 | 4.1 | 23.3 | 55.8 | 92.0 | 128.4 | 31.2 |
| 21.2 to 22.3 | 3.1 | 16.2 | 40.5 | 64.9 | 89.7 | 20.2 |
| 22.3 to 23.5 | 1.8 | 8.8 | 23.8 | 40.4 | 51.0 | 12.5 |
| 23.5 to 24.7 | 1.9 | 10.6 | 26.0 | 44.5 | 62.5 | 13.0 |
| 24.7 to 25.9 | 1.7 | 9.4 | 22.0 | 37.3 | 50.1 | 10.5 |
| 25.9 to 27.0 | 1.7 | 10.2 | 25.6 | 41.9 | 54.8 | 11.9 |
| 27.0 to 28.2 | 1.8 | 9.4 | 23.3 | 40.1 | 51.3 | 11.8 |
| 28.2 to 29.4 | 1.2 | 5.7 | 14.1 | 22.8 | 30.9 | 6.9 |
| 29.4 to 30.6 | 1.1 | 7.3 | 18.5 | 32.0 | 45.4 | 9.5 |
| 30.6 to 31.7 | 0.6 | 3.5 | 8.8 | 15.7 | 21.2 | 4.2 |
| 31.7 to 32.9 | 1.2 | 6.4 | 15.3 | 26.0 | 35.6 | 8.0 |
| 32.9 to 34.1 | 0.3 | 1.3 | 3.4 | 5.9 | 8.9 | 2.0 |
| 34.1 to 35.3 | 1.5 | 8.5 | 21.6 | 36.7 | 48.8 | 10.6 |
| 35.3 to 36.4 | 0.0 | 0.0 | 0.0 | 0.1 | 0.0 | 0.0 |
| 36.4 to 37.6 | 0.6 | 3.1 | 8.0 | 13.9 | 19.6 | 3.4 |
| 37.6 to 38.8 | 1.1 | 5.0 | 12.9 | 20.5 | 28.2 | 5.5 |
| 38.8 to 40.0 | 2.3 | 15.9 | 36.5 | 66.9 | 83.1 | 8.7 |
| 40.0 to 41.2 | 2.1 | 14.8 | 35.7 | 61.6 | 77.8 | 9.1 |
| 41.2 to 42.3 | 1.9 | 11.1 | 29.5 | 48.6 | 68.8 | 8.9 |
| 42.3 to 43.5 | 3.2 | 14.4 | 41.8 | 69.6 | 90.5 | 9.7 |
| 43.5 to 44.7 | 0.8 | 3.8 | 10.5 | 17.6 | 22.6 | 3.3 |
| 44.7 to 45.9 | 0.9 | 3.8 | 11.4 | 20.5 | 23.5 | 4.0 |

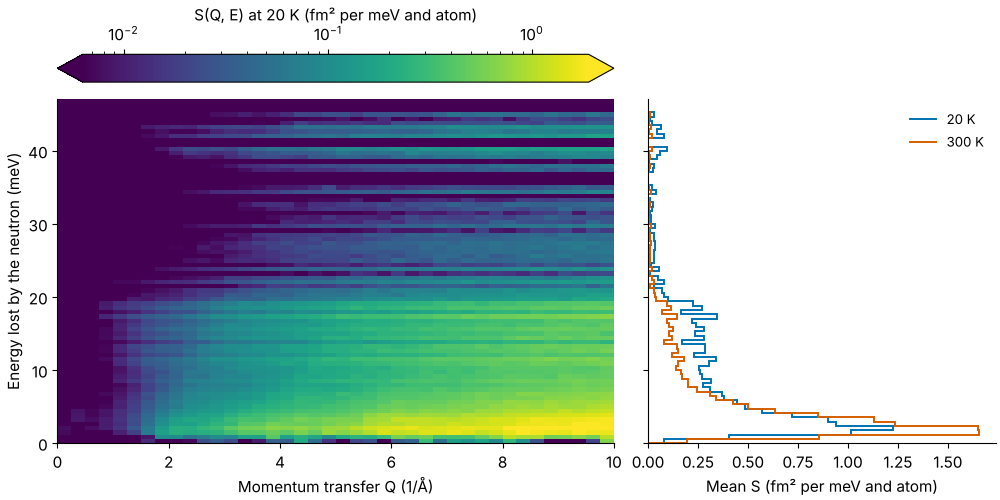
The coherent one-phonon scattering by a powder of ordering F1-176 at 20 K (left, on a logarithmic scale), and its mean over Q from 2 to 10 1/Å at two temperatures (right). The speckle comes from sampling 100 vectors in each shell of Q.

These are the peaks of the mean spectrum at 20 K. A peak is a bin, 0.59 meV wide, that stands over three combined standard errors above the dip between it and any higher one. The search starts after the first bin that lies wholly above 0.1 THz, and at most the ten highest are listed.

| Energy (meV) | THz | S (fm² per meV and atom) | Standard error of S over ten batches of directions |
| --- | --- | --- | --- |
| 2.1 | 0.50 | 1.2240 | ±0.0205 |
| 8.5 | 2.06 | 0.3130 | ±0.0036 |
| 11.5 | 2.77 | 0.3414 | ±0.0049 |
| 13.2 | 3.20 | 0.2864 | ±0.0032 |
| 14.4 | 3.48 | 0.2776 | ±0.0016 |
| 15.6 | 3.77 | 0.2805 | ±0.0023 |
| 17.3 | 4.19 | 0.3452 | ±0.0025 |
| 18.5 | 4.48 | 0.2679 | ±0.0022 |
| 40.3 | 9.74 | 0.0950 | ±0.0017 |
| 42.0 | 10.16 | 0.0790 | ±0.0013 |

## Ordering F1-1

The phonons are the learned potential's, from a supercell of 1620 atoms. In each of 40 shells of Q, 0.25 1/Å thick, 100 vectors were drawn at random. The table gives S(Q, E) in thousandths of fm² per meV and atom, averaged over ranges of Q in 1/Å. Empty rows are skipped. Below the optical modes the scattering comes from few of the vectors, and is the least sure. Warming fills the low modes, but its thermal factor also weakens every one-phonon line, so the warm spectrum can lie under the cold one at high energies.

| Energy (meV) | 20 K, Q 0 to 2 | 20 K, Q 2 to 4 | 20 K, Q 4 to 6 | 20 K, Q 6 to 8 | 20 K, Q 8 to 10 | 300 K, Q 2 to 10 |
| --- | --- | --- | --- | --- | --- | --- |
| 0.0 to 1.2 | 9.4 | 59.5 | 100.0 | 308.7 | 392.0 | 487.5 |
| 1.2 to 2.4 | 24.9 | 268.1 | 598.7 | 1038.0 | 1461.8 | 1431.0 |
| 2.4 to 3.5 | 29.4 | 308.9 | 715.2 | 1212.3 | 1746.7 | 1344.0 |
| 3.5 to 4.7 | 22.2 | 214.4 | 486.4 | 838.4 | 1245.4 | 851.0 |
| 4.7 to 5.9 | 15.7 | 137.1 | 330.8 | 568.4 | 813.8 | 488.6 |
| 5.9 to 7.1 | 11.8 | 104.0 | 250.4 | 428.4 | 610.6 | 325.1 |
| 7.1 to 8.3 | 10.9 | 89.2 | 226.2 | 380.8 | 532.3 | 245.4 |
| 8.3 to 9.4 | 9.9 | 79.8 | 199.8 | 337.8 | 473.9 | 196.5 |
| 9.4 to 10.6 | 11.5 | 84.7 | 208.4 | 340.4 | 461.4 | 161.3 |
| 10.6 to 11.8 | 14.5 | 97.5 | 242.1 | 421.1 | 564.4 | 180.7 |
| 11.8 to 13.0 | 15.0 | 101.6 | 245.7 | 414.7 | 563.9 | 175.6 |
| 13.0 to 14.1 | 7.9 | 56.2 | 137.8 | 237.7 | 320.0 | 96.9 |
| 14.1 to 15.3 | 12.0 | 83.8 | 203.3 | 329.4 | 454.6 | 132.0 |
| 15.3 to 16.5 | 11.5 | 81.9 | 195.7 | 320.1 | 432.2 | 120.9 |
| 16.5 to 17.7 | 12.3 | 77.5 | 192.8 | 322.3 | 436.1 | 112.8 |
| 17.7 to 18.9 | 13.4 | 83.2 | 208.2 | 342.0 | 480.5 | 123.0 |
| 18.9 to 20.0 | 6.9 | 40.9 | 101.0 | 169.2 | 220.6 | 57.7 |
| 20.0 to 21.2 | 3.1 | 17.5 | 42.3 | 70.3 | 95.4 | 24.5 |
| 21.2 to 22.4 | 3.1 | 16.4 | 40.2 | 70.9 | 92.6 | 23.8 |
| 22.4 to 23.6 | 1.8 | 8.9 | 23.3 | 37.6 | 52.8 | 12.1 |
| 23.6 to 24.8 | 2.1 | 10.2 | 27.0 | 45.4 | 59.9 | 13.8 |
| 24.8 to 25.9 | 1.7 | 9.3 | 22.6 | 39.1 | 52.0 | 11.5 |
| 25.9 to 27.1 | 1.7 | 9.9 | 25.8 | 41.3 | 54.8 | 12.5 |
| 27.1 to 28.3 | 1.0 | 5.4 | 13.3 | 21.9 | 28.7 | 6.9 |
| 28.3 to 29.5 | 0.9 | 4.7 | 11.1 | 17.9 | 27.6 | 6.2 |
| 29.5 to 30.6 | 0.8 | 5.2 | 13.3 | 23.5 | 33.5 | 7.2 |
| 30.6 to 31.8 | 2.0 | 11.1 | 27.8 | 48.6 | 65.3 | 14.5 |
| 31.8 to 33.0 | 1.1 | 6.0 | 14.6 | 26.0 | 36.6 | 8.0 |
| 33.0 to 34.2 | 0.9 | 5.3 | 13.1 | 22.2 | 30.3 | 6.8 |
| 34.2 to 35.4 | 0.7 | 3.8 | 9.2 | 15.6 | 22.2 | 4.7 |
| 36.5 to 37.7 | 0.8 | 4.2 | 10.9 | 17.8 | 22.7 | 5.0 |
| 37.7 to 38.9 | 0.8 | 3.9 | 10.1 | 17.1 | 24.0 | 4.3 |
| 38.9 to 40.1 | 2.6 | 18.7 | 42.7 | 80.5 | 106.1 | 11.9 |
| 40.1 to 41.3 | 1.7 | 12.2 | 29.8 | 50.3 | 64.7 | 8.8 |
| 41.3 to 42.4 | 1.8 | 10.7 | 28.2 | 48.5 | 68.5 | 9.5 |
| 42.4 to 43.6 | 2.9 | 13.2 | 38.8 | 62.6 | 83.3 | 9.6 |
| 43.6 to 44.8 | 1.1 | 5.3 | 15.7 | 27.9 | 33.6 | 5.0 |
| 44.8 to 46.0 | 0.9 | 3.8 | 11.4 | 20.4 | 24.1 | 4.0 |

These are the peaks of the mean spectrum at 20 K. A peak is a bin, 0.59 meV wide, that stands over three combined standard errors above the dip between it and any higher one. The search starts after the first bin that lies wholly above 0.1 THz, and at most the ten highest are listed.

| Energy (meV) | THz | S (fm² per meV and atom) | Standard error of S over ten batches of directions |
| --- | --- | --- | --- |
| 2.7 | 0.64 | 1.1627 | ±0.0164 |
| 8.0 | 1.92 | 0.3222 | ±0.0032 |
| 11.5 | 2.78 | 0.3902 | ±0.0029 |
| 15.6 | 3.78 | 0.3197 | ±0.0039 |
| 16.8 | 4.06 | 0.2797 | ±0.0040 |
| 18.0 | 4.35 | 0.3035 | ±0.0040 |
| 22.1 | 5.34 | 0.0913 | ±0.0017 |
| 26.2 | 6.34 | 0.0415 | ±0.0010 |
| 39.8 | 9.62 | 0.0796 | ±0.0015 |
| 42.1 | 10.19 | 0.0780 | ±0.0013 |

## Limits

As a test, six supercells were drawn from the harmonic phonons' own distribution of displacements, with zero-point motion. This is the rms force that the harmonic constants miss in them, as a share of the whole, at the first of 100, 300 and 600 K where it passes 40%. The test's supercell is smaller than the phonons', and has harmonic constants of its own. A large share need not shift an element's mean frequency much.

| T (K) | All atoms of ordering F1-176 | Rb | Cs | Cl | Au | F | Tl | K |
| --- | --- | --- | --- | --- | --- | --- | --- | --- |
| 300 | 63% | 47% | 53% | 55% | 33% | 76% | 83% | 54% |

| T (K) | All atoms of ordering F1-1 | F | Cl | K | Rb | Cs | Au | Tl |
| --- | --- | --- | --- | --- | --- | --- | --- | --- |
| 300 | 45% | 50% | 44% | 54% | 54% | 49% | 31% | 43% |

The bars cover the sampling alone. Incoherent scattering, absorption, scattering by several phonons and the modes' widths are left out, as is which Q and E an instrument can reach. In ordering F1-176 63% of the rms force at 300 K isn't harmonic, so its values at that temperature and above are rough. In ordering F1-1 45% of the rms force at 300 K isn't harmonic, so its values at that temperature and above are rough. No separate long-range electric term is added to the phonons, so the splitting of longitudinal from transverse optical modes is missing at Γ and rough near it.
